# Band edges against the vacuum: KRb4Mg9Au4H27, polymorph F1

The nominal charges in KRb4Mg9Au4H27 are K +1, Rb +1, Mg +2, Au +1 and H -1.

## Set-up

The slabs are cut from F1-1, the ordering of polymorph F1 that stands for the most weight at 300 K, 59%. The slabs are those of the surface energies, with the same indices.

A crystal's levels have no zero of their own, so a slab ties them to the vacuum. A thin slab's own levels are moved by its faces and by confinement, so the crystal's edges are carried into it instead, by the potential at the cores of the atoms in its middle. The ionisation energy runs from the valence top to the vacuum, and the electron affinity from the conduction bottom. Both depend on the face, through its dipole.

## The crystal

In r²SCAN+rVV10 on a 3×3×3 mesh, VASP printed the potential at each atom's core, and the levels at the k-points of the two edges:

```
 average (electrostatic) potential at core
       1 -33.2050       2 -34.6842       3 -33.0378       4 -33.3084       5 -34.7514
       6 -33.0317       7 -33.4273       8 -33.2300       9 -32.9639      10 -32.9474
      11 -34.4972      12 -33.3203      13 -33.0753      14 -34.5578      15 -33.3258
      16 -32.8543      17 -34.4116      18 -33.3886      19 -33.6226      20 -34.5734
      21 -33.5538      22 -33.7971      23 -34.9096      24 -33.7834      25 -33.7522
      26 -34.7592      27 -33.6758      28 -42.8172      29 -42.8538      30 -42.7972
      31 -42.7491      32 -42.7840      33 -42.8636      34 -43.3815      35 -43.5412
      36 -43.5258      37 -85.3685      38 -60.5114      39 -60.0145      40 -60.0498
      41 -60.1855      42 -98.3149      43 -98.6716      44 -98.3265      45 -98.4050

 k-point     8 :      -0.3333    0.0000    0.3333
  band No.  band energies     occupation 
     81      -0.5877      2.00000
     82      -0.3256      2.00000
     83       0.4780      2.00000
     84       3.3257      0.00000
     85       3.5423      0.00000
     86       3.7583      0.00000

 k-point     3 :       0.0000    0.3333    0.0000
  band No.  band energies     occupation 
     81      -0.7269      2.00000
     82      -0.4190      2.00000
     83       0.4014      2.00000
     84       3.0234      0.00000
     85       3.1360      0.00000
     86       4.1602      0.00000
```

The highest filled level is 0.478 eV and the lowest empty one 3.023, on the crystal's own zero. The band structure of this state, which has more k-points and is given with its DFT results, found its top 0.000 eV above the mesh's, so at 0.478 eV, and a gap of 2.546.

## The (001) face

The slab has 90 atoms in 2 repeats of the crystal, and as cut is 15.7 Å thick. No thicker one was run in DFT.

This is VASP's electrostatic energy of an electron, averaged over planes, on the slab's own zero. Each pair is a height above the slab's middle in Å and the energy in eV.

```
−15.28 1.074; −14.78 1.074; −14.28 1.073; −13.78 1.072; −13.28 1.069; −12.78 1.066; −12.28 1.060; −11.78 1.052; −11.28 1.039; −10.78 1.019; −10.28 0.986; −9.78 0.928; −9.28 0.801; −8.78 0.448; −8.28 −0.702; −7.78 −3.180; −7.28 −4.359; −6.78 −5.349; −6.28 −5.582; −5.78 −3.865; −5.28 −1.619; −4.78 −1.167; −4.28 −4.558; −3.78 −6.782; −3.28 −5.535; −2.78 −3.949; −2.28 −2.429; −1.78 −3.648; −1.28 −3.666; −0.78 −1.188; −0.28 −0.645; 0.22 −1.724; 0.72 −2.178; 1.22 −2.199; 1.72 −3.034; 2.22 −2.066; 2.72 0.322; 3.22 0.914; 3.72 −1.730; 4.22 −3.936; 4.72 −3.380; 5.22 −2.245; 5.72 −0.814; 6.22 −1.257; 6.72 −1.407; 7.22 0.621; 7.72 2.324; 8.22 3.631; 8.72 4.116; 9.22 4.218; 9.72 4.243; 10.22 4.251; 10.72 4.255; 11.22 4.257; 11.72 4.260; 12.22 4.261; 12.72 4.263; 13.22 4.264; 13.72 4.264; 14.22 4.265; 14.72 4.265; 15.22 4.266
```

The vacuum level, read 1.5 Å from the cell's edge, is 1.073 eV below the slab and 4.265 above it. It changes by 0.002 eV over the next 0.7 Å inward.

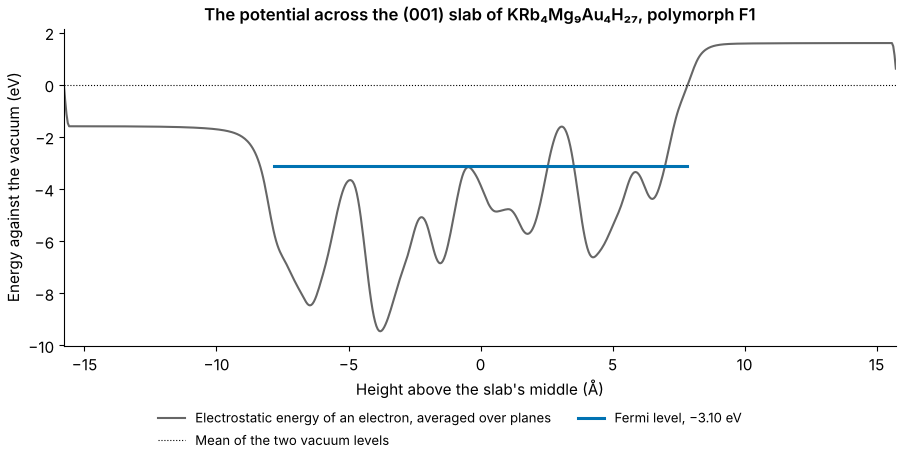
The potential across the (001) slab in r²SCAN+rVV10, with its Fermi level. The step at the cell's edge is the dipole correction.

At each point of the relaxation the driver returned the mean vacuum level and the held cores' mean potential, in eV.

| Point | Vacuum | Cores | Difference |
| --- | --- | --- | --- |
| 1 | 2.732 | −44.863 | 47.595 |
| 2 | 2.669 | −44.744 | 47.413 |
| 3 | 2.648 | −44.741 | 47.389 |
| 4 | 2.650 | −44.736 | 47.386 |
| 5 | 2.647 | −44.754 | 47.401 |
| 6 | 2.649 | −44.736 | 47.385 |
| 7 | 2.647 | −44.757 | 47.404 |
| 8 | 2.652 | −44.736 | 47.388 |

```
 E-fermi :  -0.4306     XC(G=0):  -4.8435     alpha+bet : -5.1829
```

The slab's Fermi level is −0.431 eV, so its work function is 1.50 and 4.70 eV below and above. The crystal has a gap and this slab has none, so the face's own states hold the Fermi level, and it gives no band edges.

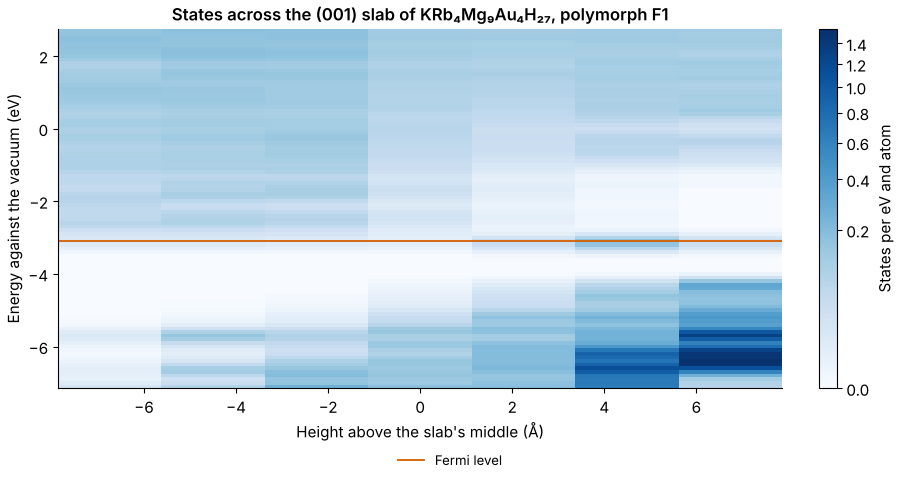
The density of states in slices across the (001) slab in r²SCAN+rVV10, counting only what lies within the atoms' spheres, with each atom shared between its two nearest slices. It comes from a 2×2×1 mesh with each level broadened by a Gaussian of 0.1 eV, so edges are blurred and a wide band can show false dips. The colour scale is stretched at its low end, so that faint states show.

## Limits

The faces are clean and in vacuum. Water, adsorbates or another termination add dipoles, which would move these levels. Spin–orbit coupling is left out, and would move an edge that lies on a heavy element. (001) gives no band edges, since its slab has no gap, so the face's own states set the potential inside it.
